# Photoelasticity: GdMnSbO5, polymorph S2

The nominal charges in GdMnSbO5 are Gd +3, Mn +2, Sb +5 and O -2.

The modes are from r²SCAN+rVV10 with a Hubbard U of 3.2 eV on Gd and 3.65 eV on Mn, and the response to a field from HSE06, in our DFT code. The log of the vibrations tells of the spins and the U.

A strain changes the refractive indices. The photoelastic tensor p is the slope of the inverse of ε∞ against the strain.

The relaxed cell was strained in each of the six ways, in both senses, with the atoms held at their fractional places. The stress in GPa, positive in tension, and the forces in eV/Å are from r²SCAN+rVV10 with a Hubbard U of 3.2 eV on Gd and 3.65 eV on Mn on a mesh of 5×4×3 k-points. ε∞ is from HSE06 on a mesh of 3×2×2. Shears are engineering strains, and tensors are listed as xx, yy, zz, yz, xz and xy. Our DFT code returned:

```
strain xx +1%
stress 3.2616 1.0922 1.2748 0.0000 0.0000 0.0000
ε∞ 4.109768 4.024511 4.122485 0.000000 0.000000 0.000000
O1 0.14354 -0.04766 -0.05345
O2 0.14354 0.04766 -0.05345
O3 -0.14354 -0.04766 -0.05345
O4 -0.14354 0.04766 -0.05345
O5 -0.05357 0.00153 0.00304
O6 -0.05357 -0.00153 0.00304
O7 0.05357 0.00153 0.00304
O8 0.05357 -0.00153 0.00304
O9 -0.01560 -0.00019 -0.02701
O10 0.01560 0.00019 -0.02701
O11 0.01560 -0.00019 -0.02701
O12 -0.01560 0.00019 -0.02701
O13 0.03085 0.01426 0.05405
O14 0.03085 -0.01426 0.05405
O15 -0.03085 0.01426 0.05405
O16 -0.03085 -0.01426 0.05405
O17 -0.13053 0.06610 0.01570
O18 -0.13053 -0.06610 0.01570
O19 0.13053 0.06610 0.01570
O20 0.13053 -0.06610 0.01570
Mn1 -0.06648 -0.05003 0.01439
Mn2 0.06648 0.05003 0.01439
Mn3 0.06648 -0.05003 0.01439
Mn4 -0.06648 0.05003 0.01439
Sb1 0.06128 0.02827 0.03898
Sb2 -0.06128 -0.02827 0.03898
Sb3 -0.06128 0.02827 0.03898
Sb4 0.06128 -0.02827 0.03898
Gd1 -0.05779 0.01731 -0.04572
Gd2 0.05779 -0.01731 -0.04572
Gd3 0.05779 0.01731 -0.04572
Gd4 -0.05779 -0.01731 -0.04572

strain xx -1%
stress -3.4590 -1.1662 -1.3728 0.0000 0.0000 0.0000
ε∞ 4.064865 4.021437 4.106867 0.000000 0.000000 0.000000
O1 -0.16500 0.05459 0.06127
O2 -0.16500 -0.05459 0.06127
O3 0.16500 0.05459 0.06128
O4 0.16500 -0.05459 0.06128
O5 0.05597 -0.00245 -0.00225
O6 0.05597 0.00245 -0.00225
O7 -0.05598 -0.00245 -0.00225
O8 -0.05598 0.00245 -0.00225
O9 0.01862 -0.00021 0.03487
O10 -0.01863 0.00021 0.03487
O11 -0.01863 -0.00021 0.03487
O12 0.01862 0.00021 0.03487
O13 -0.02560 -0.01233 -0.06184
O14 -0.02560 0.01233 -0.06184
O15 0.02560 -0.01233 -0.06184
O16 0.02560 0.01233 -0.06184
O17 0.14419 -0.07193 -0.02523
O18 0.14419 0.07193 -0.02523
O19 -0.14419 -0.07193 -0.02523
O20 -0.14419 0.07193 -0.02523
Mn1 0.07635 0.05510 -0.01485
Mn2 -0.07636 -0.05510 -0.01485
Mn3 -0.07636 0.05510 -0.01485
Mn4 0.07635 -0.05510 -0.01485
Sb1 -0.07319 -0.03218 -0.03627
Sb2 0.07319 0.03218 -0.03627
Sb3 0.07319 -0.03218 -0.03627
Sb4 -0.07319 0.03218 -0.03627
Gd1 0.06327 -0.02360 0.04429
Gd2 -0.06327 0.02360 0.04429
Gd3 -0.06327 -0.02360 0.04429
Gd4 0.06327 0.02360 0.04429

strain yy +1%
stress 1.0885 3.1275 1.0361 0.0000 0.0000 0.0000
ε∞ 4.081420 4.038908 4.117726 0.000000 0.000000 0.000000
O1 -0.00009 -0.03930 0.01407
O2 -0.00009 0.03930 0.01407
O3 0.00009 -0.03930 0.01407
O4 0.00009 0.03930 0.01407
O5 -0.03972 -0.01559 0.01639
O6 -0.03972 0.01559 0.01639
O7 0.03971 -0.01559 0.01639
O8 0.03971 0.01559 0.01639
O9 -0.00997 0.02608 -0.00563
O10 0.00997 -0.02608 -0.00563
O11 0.00997 0.02608 -0.00563
O12 -0.00997 -0.02608 -0.00563
O13 0.01510 0.01237 -0.02008
O14 0.01510 -0.01237 -0.02008
O15 -0.01510 0.01237 -0.02008
O16 -0.01510 -0.01237 -0.02008
O17 -0.00034 0.00864 -0.01418
O18 -0.00034 -0.00864 -0.01418
O19 0.00034 0.00864 -0.01418
O20 0.00034 -0.00864 -0.01418
Mn1 0.00098 -0.02371 0.03606
Mn2 -0.00097 0.02371 0.03606
Mn3 -0.00097 -0.02371 0.03606
Mn4 0.00098 0.02371 0.03606
Sb1 0.00605 0.03669 -0.01750
Sb2 -0.00605 -0.03669 -0.01750
Sb3 -0.00605 0.03669 -0.01750
Sb4 0.00605 -0.03669 -0.01750
Gd1 -0.07467 -0.01970 -0.00914
Gd2 0.07467 0.01970 -0.00914
Gd3 0.07467 -0.01970 -0.00914
Gd4 -0.07467 0.01970 -0.00914

strain yy -1%
stress -1.1702 -3.3690 -1.0972 0.0000 0.0000 0.0000
ε∞ 4.092590 4.006978 4.111181 0.000000 0.000000 0.000000
O1 0.00132 0.04385 -0.01781
O2 0.00132 -0.04385 -0.01781
O3 -0.00132 0.04385 -0.01781
O4 -0.00132 -0.04385 -0.01781
O5 0.05718 0.01484 -0.01528
O6 0.05718 -0.01484 -0.01528
O7 -0.05718 0.01484 -0.01528
O8 -0.05718 -0.01484 -0.01528
O9 0.00729 -0.02469 0.01276
O10 -0.00729 0.02469 0.01276
O11 -0.00729 -0.02469 0.01276
O12 0.00729 0.02469 0.01276
O13 -0.01763 -0.00939 0.02026
O14 -0.01763 0.00939 0.02026
O15 0.01763 -0.00939 0.02026
O16 0.01763 0.00939 0.02026
O17 -0.00060 -0.00812 0.01043
O18 -0.00060 0.00812 0.01043
O19 0.00060 -0.00812 0.01043
O20 0.00060 0.00812 0.01043
Mn1 0.00005 0.02400 -0.03742
Mn2 -0.00004 -0.02400 -0.03741
Mn3 -0.00004 0.02400 -0.03741
Mn4 0.00005 -0.02400 -0.03742
Sb1 -0.00381 -0.03811 0.02304
Sb2 0.00381 0.03811 0.02304
Sb3 0.00381 -0.03811 0.02304
Sb4 -0.00381 0.03811 0.02304
Gd1 0.07757 0.01406 0.00400
Gd2 -0.07757 -0.01406 0.00400
Gd3 -0.07757 0.01406 0.00400
Gd4 0.07757 -0.01406 0.00400

strain zz +1%
stress 1.2772 1.0414 3.3259 0.0000 0.0000 0.0000
ε∞ 4.091117 4.030340 4.137779 0.000000 0.000000 0.000000
O1 0.02320 -0.00862 -0.01520
O2 0.02320 0.00862 -0.01520
O3 -0.02320 -0.00861 -0.01520
O4 -0.02320 0.00861 -0.01520
O5 0.01528 -0.01374 0.02693
O6 0.01528 0.01374 0.02693
O7 -0.01528 -0.01374 0.02693
O8 -0.01528 0.01374 0.02693
O9 0.05596 -0.03619 -0.15784
O10 -0.05596 0.03619 -0.15784
O11 -0.05596 -0.03619 -0.15784
O12 0.05596 0.03619 -0.15784
O13 0.03876 0.04903 0.13583
O14 0.03876 -0.04903 0.13583
O15 -0.03877 0.04903 0.13583
O16 -0.03877 -0.04903 0.13583
O17 -0.04224 0.04813 0.05066
O18 -0.04224 -0.04813 0.05066
O19 0.04224 0.04813 0.05066
O20 0.04224 -0.04813 0.05066
Mn1 0.00732 0.00201 -0.00722
Mn2 -0.00731 -0.00201 -0.00722
Mn3 -0.00731 0.00201 -0.00722
Mn4 0.00732 -0.00201 -0.00722
Sb1 -0.03440 -0.02504 -0.06463
Sb2 0.03440 0.02504 -0.06463
Sb3 0.03440 -0.02504 -0.06463
Sb4 -0.03440 0.02504 -0.06463
Gd1 -0.00468 -0.05086 0.03146
Gd2 0.00468 0.05086 0.03146
Gd3 0.00468 -0.05086 0.03146
Gd4 -0.00468 0.05086 0.03146

strain zz -1%
stress -1.3707 -1.0916 -3.5950 0.0000 0.0000 0.0000
ε∞ 4.083128 4.015385 4.091832 0.000000 0.000000 0.000000
O1 -0.02357 0.00867 0.01607
O2 -0.02357 -0.00867 0.01607
O3 0.02357 0.00867 0.01607
O4 0.02357 -0.00867 0.01607
O5 -0.01463 0.01243 -0.02875
O6 -0.01463 -0.01243 -0.02875
O7 0.01463 0.01243 -0.02875
O8 0.01463 -0.01243 -0.02875
O9 -0.07319 0.04191 0.17782
O10 0.07318 -0.04191 0.17782
O11 0.07318 0.04191 0.17782
O12 -0.07319 -0.04191 0.17782
O13 -0.04790 -0.05415 -0.15702
O14 -0.04790 0.05415 -0.15702
O15 0.04789 -0.05415 -0.15702
O16 0.04789 0.05415 -0.15702
O17 0.05160 -0.04970 -0.05546
O18 0.05160 0.04970 -0.05546
O19 -0.05160 -0.04970 -0.05546
O20 -0.05160 0.04970 -0.05546
Mn1 -0.00871 -0.00276 0.01004
Mn2 0.00872 0.00275 0.01004
Mn3 0.00872 -0.00275 0.01004
Mn4 -0.00871 0.00276 0.01004
Sb1 0.03913 0.02685 0.07636
Sb2 -0.03913 -0.02685 0.07636
Sb3 -0.03913 0.02685 0.07636
Sb4 0.03913 -0.02685 0.07636
Gd1 -0.00188 0.05303 -0.03906
Gd2 0.00188 -0.05303 -0.03906
Gd3 0.00188 0.05303 -0.03906
Gd4 -0.00188 -0.05303 -0.03906

strain yz +2%
stress -0.0397 -0.0414 -0.0410 1.9374 0.0000 0.0000
ε∞ 4.087539 4.021912 4.114011 0.014975 0.000000 0.000000
O1 0.03063 -0.01555 -0.00439
O2 -0.02484 -0.01394 -0.00202
O3 -0.03063 -0.01555 -0.00439
O4 0.02484 -0.01394 -0.00202
O5 -0.00433 0.02701 -0.02972
O6 0.00817 0.02753 0.02972
O7 0.00433 0.02701 -0.02972
O8 -0.00817 0.02753 0.02972
O9 0.01482 -0.08628 -0.12642
O10 0.01969 -0.09116 0.13513
O11 -0.01482 -0.08628 -0.12642
O12 -0.01970 -0.09116 0.13513
O13 0.01232 0.05862 0.14076
O14 -0.02350 0.06445 -0.13881
O15 -0.01232 0.05862 0.14076
O16 0.02349 0.06445 -0.13881
O17 -0.03717 0.02543 0.08098
O18 0.04626 0.02547 -0.08680
O19 0.03717 0.02543 0.08098
O20 -0.04626 0.02547 -0.08680
Mn1 0.00088 0.02631 0.03959
Mn2 -0.00124 0.02535 -0.04158
Mn3 -0.00087 0.02631 0.03959
Mn4 0.00125 0.02536 -0.04158
Sb1 -0.04535 -0.03233 -0.05648
Sb2 -0.04625 -0.03061 0.07144
Sb3 0.04535 -0.03233 -0.05648
Sb4 0.04625 -0.03061 0.07144
Gd1 -0.00249 -0.00642 -0.16716
Gd2 -0.00456 -0.00388 0.15574
Gd3 0.00249 -0.00642 -0.16716
Gd4 0.00456 -0.00388 0.15574

strain yz -2%
stress -0.0397 -0.0414 -0.0410 -1.9375 0.0000 0.0000
ε∞ 4.087538 4.021912 4.114011 -0.014975 0.000000 0.000000
O1 -0.02484 0.01394 -0.00202
O2 0.03063 0.01555 -0.00439
O3 0.02484 0.01394 -0.00202
O4 -0.03063 0.01555 -0.00439
O5 0.00817 -0.02753 0.02972
O6 -0.00433 -0.02701 -0.02972
O7 -0.00817 -0.02753 0.02972
O8 0.00433 -0.02701 -0.02972
O9 -0.01970 0.09116 0.13513
O10 -0.01482 0.08628 -0.12642
O11 0.01969 0.09116 0.13513
O12 0.01482 0.08628 -0.12642
O13 -0.02350 -0.06445 -0.13881
O14 0.01232 -0.05862 0.14076
O15 0.02349 -0.06445 -0.13881
O16 -0.01232 -0.05862 0.14076
O17 0.04626 -0.02547 -0.08680
O18 -0.03717 -0.02543 0.08098
O19 -0.04626 -0.02547 -0.08680
O20 0.03717 -0.02543 0.08098
Mn1 0.00125 -0.02536 -0.04158
Mn2 -0.00087 -0.02631 0.03959
Mn3 -0.00124 -0.02535 -0.04158
Mn4 0.00088 -0.02631 0.03959
Sb1 0.04625 0.03061 0.07144
Sb2 0.04535 0.03233 -0.05648
Sb3 -0.04625 0.03061 0.07144
Sb4 -0.04535 0.03233 -0.05648
Gd1 0.00456 0.00388 0.15574
Gd2 0.00249 0.00642 -0.16716
Gd3 -0.00456 0.00388 0.15574
Gd4 -0.00249 0.00642 -0.16716

strain xz +2%
stress -0.0962 -0.0405 -0.0757 0.0000 2.3896 0.0000
ε∞ 4.086302 4.022898 4.114234 0.000000 0.012125 0.000000
O1 -0.12689 0.02345 0.07756
O2 -0.12689 -0.02345 0.07756
O3 -0.12014 -0.01960 -0.07269
O4 -0.12014 0.01960 -0.07269
O5 0.00476 -0.02215 -0.02210
O6 0.00476 0.02215 -0.02210
O7 0.00723 0.01941 0.01840
O8 0.00723 -0.01941 0.01840
O9 -0.11213 0.02148 0.17316
O10 -0.09676 0.01679 -0.15445
O11 -0.09676 -0.01679 -0.15445
O12 -0.11213 -0.02148 0.17316
O13 0.13475 0.02129 0.11973
O14 0.13475 -0.02129 0.11973
O15 0.14347 -0.02323 -0.13620
O16 0.14347 0.02323 -0.13620
O17 0.10176 -0.01764 -0.13072
O18 0.10176 0.01764 -0.13072
O19 0.07974 0.00863 0.11642
O20 0.07974 -0.00863 0.11642
Mn1 0.01792 -0.02326 0.02521
Mn2 0.01889 -0.02312 -0.02481
Mn3 0.01889 0.02312 -0.02481
Mn4 0.01792 0.02326 0.02521
Sb1 0.09318 -0.05270 -0.05022
Sb2 0.08362 -0.05800 0.05928
Sb3 0.08362 0.05800 0.05928
Sb4 0.09318 0.05270 -0.05022
Gd1 -0.12013 -0.02417 0.02710
Gd2 -0.10929 -0.02594 -0.02568
Gd3 -0.10929 0.02594 -0.02568
Gd4 -0.12013 0.02417 0.02710

strain xz -2%
stress -0.0962 -0.0405 -0.0757 0.0000 -2.3896 0.0000
ε∞ 4.086302 4.022898 4.114234 0.000000 -0.012125 0.000000
O1 0.12014 -0.01960 -0.07269
O2 0.12014 0.01960 -0.07269
O3 0.12688 0.02345 0.07756
O4 0.12688 -0.02345 0.07756
O5 -0.00723 0.01941 0.01840
O6 -0.00723 -0.01941 0.01840
O7 -0.00476 -0.02215 -0.02210
O8 -0.00476 0.02215 -0.02210
O9 0.09675 -0.01679 -0.15445
O10 0.11213 -0.02148 0.17316
O11 0.11213 0.02148 0.17316
O12 0.09675 0.01679 -0.15445
O13 -0.14347 -0.02323 -0.13620
O14 -0.14347 0.02323 -0.13620
O15 -0.13476 0.02129 0.11973
O16 -0.13476 -0.02129 0.11973
O17 -0.07974 0.00863 0.11642
O18 -0.07974 -0.00863 0.11642
O19 -0.10176 -0.01764 -0.13072
O20 -0.10176 0.01764 -0.13072
Mn1 -0.01888 0.02312 -0.02481
Mn2 -0.01792 0.02326 0.02521
Mn3 -0.01792 -0.02326 0.02521
Mn4 -0.01888 -0.02312 -0.02481
Sb1 -0.08362 0.05800 0.05928
Sb2 -0.09318 0.05270 -0.05022
Sb3 -0.09318 -0.05270 -0.05022
Sb4 -0.08362 -0.05800 0.05928
Gd1 0.10929 0.02594 -0.02568
Gd2 0.12013 0.02417 0.02710
Gd3 0.12013 -0.02417 0.02710
Gd4 0.10929 -0.02594 -0.02568

strain xy +2%
stress -0.0923 -0.0686 -0.0461 0.0000 0.0000 2.2949
ε∞ 4.085467 4.021313 4.114729 0.000000 0.000000 0.008626
O1 -0.09974 0.04425 0.01490
O2 0.09779 0.04676 -0.01695
O3 -0.09779 -0.04676 -0.01695
O4 0.09973 -0.04425 0.01490
O5 0.00197 -0.24767 -0.01624
O6 0.01855 -0.24625 0.01796
O7 -0.01855 0.24625 0.01796
O8 -0.00197 0.24767 -0.01624
O9 0.02658 -0.03358 0.01770
O10 -0.02658 0.03358 0.01770
O11 0.02038 0.02721 -0.01188
O12 -0.02038 -0.02721 -0.01188
O13 0.04739 0.07225 0.01057
O14 -0.05209 0.07190 -0.01246
O15 0.05209 -0.07190 -0.01246
O16 -0.04739 -0.07225 0.01057
O17 0.15111 0.00717 -0.02063
O18 -0.14828 0.00999 0.01441
O19 0.14828 -0.00999 0.01441
O20 -0.15110 -0.00717 -0.02063
Mn1 -0.09230 -0.05225 -0.00356
Mn2 0.09231 0.05225 -0.00356
Mn3 -0.09852 0.05384 0.00223
Mn4 0.09852 -0.05384 0.00223
Sb1 0.09871 0.03041 -0.05229
Sb2 -0.09871 -0.03041 -0.05229
Sb3 0.09939 -0.02900 0.05673
Sb4 -0.09939 0.02900 0.05673
Gd1 0.04591 -0.25804 0.02966
Gd2 -0.04591 0.25804 0.02966
Gd3 0.03280 0.25983 -0.03014
Gd4 -0.03280 -0.25983 -0.03014

strain xy -2%
stress -0.0923 -0.0686 -0.0461 0.0000 0.0000 -2.2949
ε∞ 4.085467 4.021313 4.114729 0.000000 0.000000 -0.008626
O1 0.09779 -0.04676 -0.01695
O2 -0.09974 -0.04425 0.01490
O3 0.09973 0.04425 0.01490
O4 -0.09779 0.04676 -0.01695
O5 0.01855 0.24625 0.01796
O6 0.00197 0.24767 -0.01624
O7 -0.00197 -0.24767 -0.01624
O8 -0.01855 -0.24625 0.01796
O9 -0.02038 0.02721 -0.01188
O10 0.02038 -0.02721 -0.01188
O11 -0.02658 -0.03358 0.01770
O12 0.02658 0.03358 0.01770
O13 -0.05209 -0.07190 -0.01246
O14 0.04739 -0.07225 0.01057
O15 -0.04739 0.07225 0.01057
O16 0.05209 0.07190 -0.01246
O17 -0.14828 -0.00999 0.01441
O18 0.15111 -0.00717 -0.02063
O19 -0.15110 0.00717 -0.02063
O20 0.14828 0.00999 0.01441
Mn1 0.09852 0.05384 0.00223
Mn2 -0.09852 -0.05384 0.00223
Mn3 0.09231 -0.05225 -0.00356
Mn4 -0.09230 0.05225 -0.00356
Sb1 -0.09939 -0.02900 0.05673
Sb2 0.09939 0.02900 0.05673
Sb3 -0.09871 0.03041 -0.05229
Sb4 0.09871 -0.03041 -0.05229
Gd1 -0.03280 0.25983 -0.03014
Gd2 0.03280 -0.25983 -0.03014
Gd3 -0.04591 -0.25804 0.02966
Gd4 0.04591 0.25804 0.02966
```

For the strain xx, ε∞ xx has the slope (4.109768 − 4.064865)/0.02 = 2.2451. The slope of the inverse is −ε∞⁻¹ (slope) ε∞⁻¹. Here and for the indices, ε∞ is the unstrained one of the permittivity's run, from a mesh of 4×3×2, whose xx, yy, zz, yz, xz and xy are 4.0967, 4.0422, 4.1140, 0.0000, 0.0000, 0.0000. With the light's pairs xx, yy, zz, yz, xz and xy as rows and the strains as columns, and averaged over the symmetry, p with the atoms held is:

```
-0.134   0.033  -0.024   0.000   0.000   0.000
-0.009  -0.098  -0.046   0.000   0.000   0.000
-0.046  -0.019  -0.136   0.000   0.000   0.000
 0.000   0.000   0.000  -0.045   0.000   0.000
 0.000   0.000   0.000   0.000  -0.036   0.000
 0.000   0.000   0.000   0.000   0.000  -0.026
```

The strain's forces shift the atoms by the inverse of the force constants times those forces, and the Raman tensors turn the shifts into a further change of ε∞, 4π/V times their product. That adds:

```
0.078  0.026  0.066  0.000  0.000  0.000
0.079  0.033  0.086  0.000  0.000  0.000
0.130  0.046  0.101  0.000  0.000  0.000
0.000  0.000  0.000  0.025  0.000  0.000
0.000  0.000  0.000  0.000  0.001  0.000
0.000  0.000  0.000  0.000  0.000  0.016
```

So the whole tensor is:

```
-0.056   0.059   0.042   0.000   0.000   0.000
 0.070  -0.065   0.040   0.000   0.000   0.000
 0.084   0.027  -0.035   0.000   0.000   0.000
 0.000   0.000   0.000  -0.020   0.000   0.000
 0.000   0.000   0.000   0.000  -0.035   0.000
 0.000   0.000   0.000   0.000   0.000  -0.010
```

The strain zz was repeated from a mesh of 4×3×2, which returned these values of ε∞ for its two senses:

```
4.101670 4.051117 4.137793 0.000000 0.000000 0.000000
4.092919 4.034363 4.091876 0.000000 0.000000 0.000000
```

Its largest entry is p₃₁ = 0.084. The entries with the atoms held miss the crystal's symmetry by up to 0.0000, the tests of the frequencies move the ions' part by up to 0.0004, and an error of 2% in every Raman tensor, half of the largest change that the finer mesh made in a tensor's square, by up to 0.0024. That repeat moves its column by up to 0.0055. In quadrature, and rounded up, that is ±0.007. The cutoff and the size of the strains weren't tested.

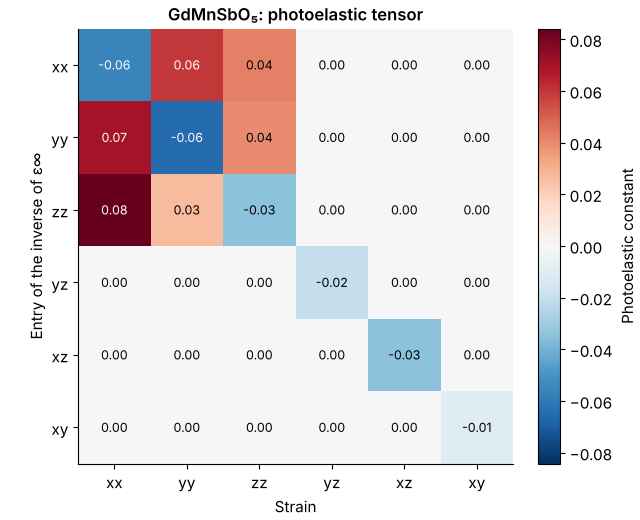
The photoelastic constants of polymorph S2 of GdMnSbO5, with the atoms free: the change of each entry of the inverse of ε∞ for each strain.

The same stresses and forces give the elastic constants in GPa, with the atoms free:

```
251.7   94.9  125.5    0.0    0.0    0.0
 94.9  291.3  104.9    0.0    0.0    0.0
125.5  104.9  277.8    0.0    0.0    0.0
  0.0    0.0    0.0   69.1    0.0    0.0
  0.0    0.0    0.0    0.0   82.3    0.0
  0.0    0.0    0.0    0.0    0.0   68.8
```

Their inverse gives the strains for a pressure of 1 GPa as -0.2316, -0.2036, -0.1784, 0.0000, 0.0000, 0.0000%. Through p, ε∞ then changes by 0.00111, 0.00165 and 0.00317 along x, y and z, and over 2n that is 0.00027, 0.00041 and 0.00078 in the index for each GPa.

Sound bends light in proportion to n⁶p²/ρv³. The density ρ is 7033 kg/m³, and the speed v of a compression along each axis, taken as √(C/ρ) with that axis's own constant, is 5982, 6435 and 6285 m/s. With the light's polarisation as rows and the sound's direction as columns, the figures in 10⁻¹⁵ s³/kg are:

```
0.14  0.13  0.07
0.21  0.15  0.06
0.33  0.03  0.05
```

That leaves out the coupling to shear waves along an axis of low symmetry.

The error bars are numerical, and rounded up. They leave out the functional's own error, which is usually the larger, and all effects of temperature.

These are this log's own runs. The modes and the unstrained crystal's tensors are from those of the earlier logs, whose wall times name their builds.

```
Our DFT code, r²SCAN+rVV10+U with spin, the stress and forces of a strained cell: 32 atoms (Pna2_1 at rest), 5×4×3 k-points, 500 eV, 29 s (median of 12 runs) on one NVIDIA H100 GPU
Our DFT code, HSE06 with spin, ε∞ of a strained cell: 32 atoms (Pna2_1 at rest), 3×2×2 k-points, 500 eV, 97 s (median of 12 runs) on one NVIDIA H100 GPU
Our DFT code, HSE06 with spin, ε∞ of a strained cell, from a finer mesh: 32 atoms (Pna2_1 at rest), 4×3×2 k-points, 500 eV, 172 s (median of 2 runs) on one NVIDIA H100 GPU
```
